# The orderings of Mn2Cu2Sn2O9 on framework F2

The nominal charges in Mn2Cu2Sn2O9 are Mn +4, Cu +1, Sn +4 and O -2. This lists ways in which its elements can be arranged on one framework, each relaxed, atoms and cell together. These energies come from a learned interatomic potential, not from DFT, and are for static structures at zero pressure.

Framework F2 was taken from state S528. In its cell of 60 atoms, Mn, Cu and Sn share sites, which gives 9465511770 arrangements. With the shared sites taken as alike it has space group Cmmm, and 12 symmetry operations map the cell on itself. 1514 distinct ones were relaxed. A lattice cluster expansion proposed most of them, by importance sampling, but every energy is the potential's own.

The mean cell, in Å and degrees: a 6.951, b 8.085, c 13.362, α 75.3, β 75.9, γ 69.9
Its other atoms, in fractional coordinates:
O 0.937 0.226 0.907
O 0.399 0.610 0.926
O 0.201 0.581 0.537
O 0.141 0.767 0.792
O 0.466 0.258 0.902
O 0.216 0.410 0.767
O 0.267 0.061 0.742
O 0.738 0.442 0.762
O 0.534 0.901 0.873
O 0.474 0.594 0.627
O 0.795 0.092 0.735
O 0.547 0.240 0.601
O 0.600 0.893 0.577
O 0.071 0.279 0.597
O 0.872 0.742 0.704
O 0.812 0.923 0.961
O 0.130 0.934 0.566
O 0.880 0.577 0.931
O 0.926 0.721 0.406
O 0.411 0.116 0.433
O 0.197 0.078 0.039
O 0.143 0.249 0.300
O 0.463 0.773 0.399
O 0.205 0.899 0.270
O 0.262 0.557 0.240
O 0.747 0.951 0.261
O 0.531 0.426 0.365
O 0.473 0.091 0.133
O 0.800 0.606 0.233
O 0.543 0.740 0.102
O 0.603 0.396 0.069
O 0.075 0.779 0.094
O 0.865 0.254 0.202
O 0.806 0.421 0.465
O 0.130 0.429 0.067
O 0.875 0.067 0.437
The shared sites:
1 0.172 0.414 0.918
2 0.502 0.001 0.001
3 0.006 0.500 0.500
4 0.005 0.253 0.751
5 0.506 0.257 0.749
6 0.840 0.834 0.832
7 0.335 0.835 0.833
8 0.338 0.088 0.587
9 0.836 0.083 0.585
10 0.174 0.666 0.665
11 0.668 0.668 0.669
12 0.666 0.419 0.915
13 0.172 0.927 0.417
14 0.503 0.501 0.501
15 0.999 0.006 0.003
16 0.001 0.752 0.251
17 0.496 0.738 0.254
18 0.838 0.338 0.335
19 0.338 0.335 0.335
20 0.335 0.586 0.080
21 0.839 0.583 0.083
22 0.169 0.169 0.170
23 0.675 0.170 0.164
24 0.670 0.920 0.419

Each line gives the elements on the shared sites in that order, the space group before relaxing if it isn't P1, the number of arrangements that symmetry makes the same as this one, the relaxed volume in Å³/atom, and the energy in meV per atom above the lowest state of Mn2Cu2Sn2O9 that the search found. These are the 100 lowest of the 1514, in no order.

Mn Sn Cu Mn Mn Sn Cu Sn Mn Sn Cu Mn Cu Mn Cu Sn Cu Sn Cu Mn Sn Mn Cu Sn, ×12, 11.17, +29.4
Mn Mn Cu Mn Mn Sn Cu Mn Sn Sn Cu Mn Cu Sn Cu Sn Cu Mn Cu Sn Sn Mn Cu Sn, ×12, 11.15, +24.9
Cu Mn Cu Mn Sn Sn Cu Mn Mn Sn Cu Sn Mn Sn Cu Sn Mn Mn Cu Sn Cu Sn Cu Mn, ×12, 11.17, +25.6
Sn Sn Cu Sn Cu Mn Cu Mn Sn Mn Cu Sn Mn Sn Cu Mn Mn Sn Cu Sn Cu Mn Cu Mn, ×12, 11.16, +28.4
Cu Mn Cu Mn Mn Sn Cu Mn Mn Sn Cu Sn Mn Sn Cu Sn Sn Sn Cu Sn Cu Mn Cu Mn, ×12, 11.18, +26.9
Sn Mn Cu Mn Mn Sn Cu Sn Cu Sn Cu Mn Mn Sn Cu Sn Mn Sn Cu Sn Cu Mn Cu Mn, ×12, 11.18, +27.7
Mn Mn Cu Sn Mn Sn Cu Mn Cu Sn Cu Mn Sn Sn Cu Sn Cu Mn Cu Sn Mn Mn Cu Sn, ×12, 11.19, +29.4
Cu Mn Cu Mn Sn Mn Cu Mn Mn Sn Cu Sn Mn Sn Cu Mn Cu Sn Cu Sn Sn Sn Cu Mn, ×12, 11.17, +27.4
Mn Sn Cu Sn Cu Sn Cu Sn Cu Sn Cu Mn Mn Sn Cu Sn Mn Mn Cu Mn Mn Mn Cu Sn, ×12, 11.21, +29.1
Cu Mn Cu Sn Mn Mn Cu Mn Mn Sn Cu Sn Mn Sn Cu Sn Cu Sn Cu Sn Sn Mn Cu Mn, ×12, 11.19, +26.8
Mn Sn Cu Mn Sn Mn Cu Sn Cu Sn Cu Mn Mn Mn Cu Sn Cu Mn Cu Mn Sn Sn Cu Sn, ×12, 11.16, +29.1
Cu Mn Cu Sn Mn Sn Cu Mn Mn Sn Cu Sn Mn Sn Cu Sn Mn Mn Cu Sn Cu Sn Cu Mn, ×12, 11.20, +29.2
Cu Sn Cu Mn Sn Sn Cu Sn Cu Sn Cu Mn Mn Mn Cu Sn Mn Mn Cu Mn Sn Mn Cu Sn, ×12, 11.15, +25.6
Mn Sn Cu Sn Cu Sn Cu Sn Mn Mn Cu Mn Cu Sn Cu Sn Mn Mn Cu Mn Sn Mn Cu Sn, ×12, 11.17, +28.9
Mn Mn Cu Sn Cu Mn Cu Sn Mn Sn Cu Sn Cu Sn Cu Mn Mn Sn Cu Mn Sn Sn Cu Mn, ×12, 11.18, +28.0
Mn Sn Cu Sn Mn Mn Cu Sn Cu Sn Cu Mn Mn Mn Cu Sn Cu Mn Cu Mn Sn Sn Cu Sn, ×12, 11.18, +28.9
Cu Mn Cu Mn Sn Mn Cu Mn Mn Sn Cu Sn Mn Sn Cu Sn Cu Sn Cu Sn Sn Mn Cu Mn, ×12, 11.16, +25.4
Mn Mn Cu Mn Mn Sn Cu Mn Mn Sn Cu Sn Cu Sn Cu Sn Mn Mn Cu Sn Cu Sn Cu Sn, ×12, 11.20, +29.1
Sn Sn Cu Mn Mn Sn Cu Mn Mn Sn Cu Mn Sn Sn Cu Sn Cu Mn Cu Sn Cu Mn Cu Mn, ×12, 11.15, +26.5
Sn Sn Cu Mn Mn Sn Cu Sn Mn Mn Cu Mn Mn Sn Cu Sn Cu Sn Cu Sn Cu Mn Cu Mn, ×12, 11.18, +29.2
Mn Sn Cu Mn Cu Sn Cu Mn Sn Sn Cu Mn Cu Sn Cu Sn Mn Mn Cu Mn Sn Mn Cu Sn, ×12, 11.16, +28.1
Sn Sn Cu Sn Cu Sn Cu Mn Mn Mn Cu Mn Sn Sn Cu Sn Cu Mn Cu Mn Mn Mn Cu Sn, ×12, 11.16, +29.7
Mn Sn Cu Mn Sn Sn Cu Mn Cu Sn Cu Mn Sn Sn Cu Sn Cu Mn Cu Sn Mn Mn Cu Mn, ×12, 11.16, +29.7
Mn Mn Cu Mn Mn Sn Cu Sn Cu Sn Cu Mn Cu Sn Cu Sn Mn Mn Cu Sn Sn Mn Cu Sn, ×12, 11.20, +28.8
Mn Mn Cu Mn Cu Sn Cu Mn Sn Sn Cu Sn Sn Sn Cu Sn Cu Mn Cu Sn Mn Mn Cu Mn, ×12, 11.16, +29.6
Cu Mn Cu Mn Sn Sn Cu Mn Cu Sn Cu Mn Mn Sn Cu Sn Mn Mn Cu Sn Sn Mn Cu Sn, ×12, 11.17, +29.1
Cu Mn Cu Mn Sn Mn Cu Mn Mn Sn Cu Sn Sn Sn Cu Sn Cu Mn Cu Sn Sn Mn Cu Mn, ×6, 11.13, +25.4
Mn Sn Cu Mn Mn Sn Cu Mn Sn Mn Cu Mn Cu Sn Cu Sn Cu Mn Cu Sn Sn Mn Cu Sn, ×12, 11.15, +29.4
Cu Mn Cu Sn Mn Mn Cu Mn Cu Sn Cu Sn Mn Sn Cu Mn Mn Sn Cu Sn Sn Sn Cu Mn, ×12, 11.19, +28.5
Mn Mn Cu Sn Cu Sn Cu Mn Mn Sn Cu Sn Mn Sn Cu Sn Mn Sn Cu Sn Cu Mn Cu Mn, ×12, 11.20, +27.1
Cu Mn Cu Mn Mn Sn Cu Mn Mn Sn Cu Sn Mn Sn Cu Sn Mn Sn Cu Sn Cu Sn Cu Mn, ×12, 11.21, +28.6
Sn Mn Cu Mn Mn Sn Cu Mn Cu Sn Cu Mn Sn Sn Cu Sn Mn Mn Cu Sn Cu Mn Cu Sn, ×12, 11.16, +27.3
Mn Sn Cu Mn Sn Sn Cu Sn Cu Sn Cu Mn Mn Mn Cu Sn Cu Sn Cu Mn Mn Mn Cu Sn, ×12, 11.17, +27.9
Sn Mn Cu Mn Mn Sn Cu Sn Mn Sn Cu Mn Cu Sn Cu Sn Mn Mn Cu Sn Cu Mn Cu Sn, ×12, 11.17, +28.8
Cu Sn Cu Mn Mn Sn Cu Mn Mn Sn Cu Sn Mn Sn Cu Sn Cu Mn Cu Mn Sn Mn Cu Sn, ×12, 11.18, +28.6
Cu Mn Cu Sn Cu Sn Cu Mn Mn Sn Cu Sn Mn Sn Cu Sn Mn Sn Cu Sn Mn Mn Cu Mn, ×12, 11.21, +29.0
Mn Sn Cu Mn Sn Sn Cu Sn Cu Sn Cu Mn Mn Mn Cu Sn Cu Mn Cu Mn Sn Mn Cu Sn, ×12, 11.14, +24.9
Sn Sn Cu Sn Cu Sn Cu Sn Cu Mn Cu Mn Mn Sn Cu Sn Mn Mn Cu Mn Mn Mn Cu Sn, ×12, 11.18, +27.3
Mn Mn Cu Mn Mn Sn Cu Sn Cu Sn Cu Mn Sn Sn Cu Sn Cu Mn Cu Sn Sn Mn Cu Mn, ×12, 11.17, +28.3
Mn Mn Cu Mn Mn Sn Cu Mn Sn Sn Cu Mn Cu Sn Cu Sn Cu Mn Cu Mn Sn Sn Cu Sn, ×12, 11.16, +29.2
Sn Sn Cu Sn Cu Mn Cu Mn Sn Mn Cu Mn Mn Sn Cu Mn Mn Sn Cu Sn Cu Sn Cu Mn, ×12, 11.16, +29.7
Sn Mn Cu Mn Mn Sn Cu Mn Sn Sn Cu Mn Cu Sn Cu Sn Mn Sn Cu Sn Cu Mn Cu Mn, ×12, 11.16, +29.0
Mn Sn Cu Mn Sn Sn Cu Sn Cu Sn Cu Cu Mn Mn Cu Sn Mn Mn Cu Mn Sn Mn Cu Sn, ×12, 11.14, +27.5
Cu Sn Cu Mn Mn Sn Cu Mn Mn Sn Cu Mn Mn Sn Cu Sn Cu Mn Cu Sn Sn Mn Cu Sn, ×12, 11.18, +25.6
Sn Mn Cu Mn Cu Sn Cu Mn Sn Sn Cu Sn Mn Sn Cu Sn Mn Mn Cu Sn Cu Mn Cu Mn, ×12, 11.16, +25.8
Cu Sn Cu Mn Sn Sn Cu Mn Mn Sn Cu Mn Sn Mn Cu Sn Cu Mn Cu Mn Sn Mn Cu Sn, ×12, 11.15, +29.3
Mn Mn Cu Mn Sn Sn Cu Mn Mn Sn Cu Sn Cu Sn Cu Sn Mn Sn Cu Sn Cu Mn Cu Mn, ×12, 11.18, +29.5
Cu Mn Cu Sn Mn Mn Cu Mn Mn Sn Cu Sn Mn Sn Cu Sn Cu Mn Cu Sn Sn Sn Cu Mn, ×12, 11.19, +29.2
Sn Sn Cu Mn Mn Sn Cu Sn Cu Mn Cu Mn Mn Sn Cu Sn Cu Mn Cu Mn Sn Mn Cu Sn, ×12, 11.16, +27.8
Cu Mn Cu Mn Sn Sn Cu Mn Sn Sn Cu Sn Mn Sn Cu Sn Mn Mn Cu Sn Cu Mn Cu Mn, ×12, 11.16, +29.6
Cu Mn Cu Mn Mn Sn Cu Mn Sn Sn Cu Sn Cu Sn Cu Sn Mn Mn Cu Sn Mn Mn Cu Sn, ×12, 11.18, +25.9
Mn Sn Cu Sn Cu Sn Cu Sn Mn Sn Cu Mn Mn Mn Cu Sn Cu Mn Cu Mn Sn Mn Cu Sn, ×12, 11.18, +28.1
Cu Mn Cu Mn Mn Sn Cu Mn Mn Sn Cu Sn Mn Sn Cu Sn Cu Sn Cu Sn Sn Mn Cu Mn, ×6, 11.21, +29.6
Mn Mn Cu Sn Cu Mn Cu Mn Mn Sn Cu Sn Sn Sn Cu Mn Cu Sn Cu Sn Mn Sn Cu Mn, ×12, 11.19, +29.3
Mn Mn Cu Sn Cu Sn Cu Mn Mn Sn Cu Mn Sn Sn Cu Sn Cu Mn Cu Sn Sn Mn Cu Mn, ×12, 11.17, +29.0
Cu Sn Cu Sn Mn Sn Cu Sn Mn Mn Cu Mn Cu Mn Cu Sn Mn Mn Cu Mn Sn Sn Cu Sn, ×12, 11.18, +29.5
Cu Mn Cu Mn Sn Sn Cu Mn Mn Sn Cu Sn Mn Sn Cu Sn Cu Mn Cu Sn Mn Mn Cu Sn, ×12, 11.17, +26.9
Cu Mn Cu Mn Sn Sn Cu Mn Mn Sn Cu Sn Mn Sn Cu Sn Mn Sn Cu Sn Cu Mn Cu Mn, ×12, 11.16, +25.2
Sn Sn Cu Mn Cu Sn Cu Sn Mn Sn Cu Mn Mn Sn Cu Sn Mn Mn Cu Sn Cu Mn Cu Mn, ×12, 11.19, +28.4
Cu Sn Cu Mn Mn Sn Cu Mn Sn Sn Cu Mn Mn Mn Cu Sn Cu Mn Cu Sn Sn Mn Cu Sn, ×12, 11.15, +25.2
Mn Mn Cu Mn Mn Sn Cu Sn Cu Sn Cu Sn Mn Sn Cu Sn Mn Sn Cu Sn Cu Mn Cu Mn, ×6, 11.21, +29.4
Cu Sn Cu Mn Mn Sn Cu Mn Sn Sn Cu Sn Mn Sn Cu Sn Mn Mn Cu Sn Cu Mn Cu Mn, ×12, 11.18, +28.8
Mn Sn Cu Mn Sn Sn Cu Sn Mn Mn Cu Mn Cu Sn Cu Sn Cu Mn Cu Mn Sn Mn Cu Sn, ×12, 11.14, +29.2
Mn Sn Cu Mn Mn Sn Cu Sn Cu Sn Cu Mn Cu Sn Cu Sn Mn Mn Cu Mn Sn Mn Cu Sn, ×12, 11.17, +26.6
Cu Sn Cu Mn Sn Sn Cu Mn Mn Sn Cu Mn Sn Mn Cu Sn Cu Mn Cu Sn Mn Mn Cu Sn, ×12, 11.16, +27.6
Sn Sn Cu Mn Sn Sn Cu Sn Cu Mn Cu Mn Mn Mn Cu Sn Cu Mn Cu Mn Mn Sn Cu Sn, ×12, 11.16, +29.1
Mn Sn Cu Mn Cu Sn Cu Mn Sn Sn Cu Mn Sn Sn Cu Sn Cu Mn Cu Sn Mn Mn Cu Mn, ×12, 11.17, +29.2
Mn Mn Cu Mn Sn Sn Cu Mn Cu Sn Cu Sn Mn Sn Cu Sn Mn Sn Cu Sn Cu Mn Cu Mn, ×12, 11.18, +27.5
Mn Sn Cu Mn Sn Sn Cu Sn Cu Sn Cu Mn Mn Mn Cu Sn Mn Sn Cu Sn Cu Mn Cu Mn, ×12, 11.18, +29.3
Cu Mn Cu Sn Mn Sn Cu Mn Mn Sn Cu Sn Mn Sn Cu Sn Mn Sn Cu Sn Cu Mn Cu Mn, ×12, 11.19, +29.0
Mn Sn Cu Sn Mn Sn Cu Sn Cu Mn Cu Mn Mn Sn Cu Sn Cu Mn Cu Mn Sn Mn Cu Sn, ×12, 11.17, +27.5
Cu Mn Cu Mn Sn Sn Cu Mn Mn Sn Cu Sn Cu Sn Cu Sn Mn Sn Cu Sn Mn Mn Cu Mn, ×12, 11.19, +27.8
Sn Mn Cu Mn Mn Sn Cu Mn Mn Sn Cu Sn Mn Sn Cu Sn Cu Mn Cu Sn Cu Mn Cu Sn, ×12, 11.18, +29.3
Cu Sn Cu Mn Mn Sn Cu Mn Mn Sn Cu Sn Mn Sn Cu Sn Mn Sn Cu Sn Cu Mn Cu Mn, ×12, 11.21, +28.3
Cu Sn Cu Mn Sn Sn Cu Mn Mn Sn Cu Mn Cu Mn Cu Sn Mn Mn Cu Sn Sn Mn Cu Sn, ×12, 11.17, +29.7
Cu Mn Cu Mn Sn Sn Cu Mn Mn Sn Cu Sn Mn Mn Cu Sn Mn Sn Cu Sn Cu Sn Cu Mn, ×12, 11.17, +27.7
Mn Sn Cu Sn Mn Mn Cu Sn Cu Mn Cu Mn Mn Sn Cu Sn Cu Mn Cu Mn Sn Sn Cu Sn, ×12, 11.18, +28.9
Mn Sn Cu Mn Sn Sn Cu Sn Cu Sn Cu Mn Mn Mn Cu Sn Cu Mn Cu Mn Mn Sn Cu Sn, ×12, 11.18, +25.7
Cu Mn Cu Sn Mn Sn Cu Mn Mn Sn Cu Sn Mn Sn Cu Sn Cu Sn Cu Sn Mn Mn Cu Mn, ×12, 11.21, +29.7
Cu Sn Cu Mn Mn Sn Cu Mn Mn Sn Cu Sn Mn Sn Cu Sn Cu Sn Cu Sn Mn Mn Cu Mn, ×12, 11.21, +29.5
Mn Mn Cu Mn Mn Sn Cu Mn Sn Sn Cu Sn Cu Sn Cu Sn Mn Sn Cu Sn Cu Mn Cu Mn, ×12, 11.17, +27.9
Mn Sn Cu Mn Mn Sn Cu Sn Mn Sn Cu Mn Cu Sn Cu Sn Cu Mn Cu Mn Sn Mn Cu Sn, ×12, 11.16, +27.2
Sn Sn Cu Mn Mn Sn Cu Mn Sn Mn Cu Mn Mn Mn Cu Sn Cu Sn Cu Sn Cu Mn Cu Sn, ×12, 11.15, +29.4
Cu Mn Cu Mn Sn Sn Cu Mn Mn Sn Cu Sn Mn Sn Cu Sn Cu Mn Cu Sn Sn Mn Cu Mn, ×12, 11.16, +27.8
Mn Mn Cu Mn Sn Sn Cu Mn Mn Sn Cu Sn Mn Sn Cu Sn Cu Sn Cu Sn Cu Mn Cu Mn, ×12, 11.17, +28.8
Mn Sn Cu Mn Mn Sn Cu Sn Cu Sn Cu Mn Mn Mn Cu Sn Cu Mn Cu Sn Sn Mn Cu Sn, ×12, 11.19, +27.5
Cu Sn Cu Sn Sn Mn Cu Sn Cu Mn Cu Mn Sn Mn Cu Mn Mn Mn Cu Mn Sn Sn Cu Sn, ×12, 11.16, +29.2
Sn Mn Cu Mn Mn Sn Cu Mn Cu Sn Cu Sn Sn Sn Cu Sn Mn Mn Cu Sn Cu Mn Cu Mn, ×12, 11.16, +28.2
Mn Sn Cu Sn Mn Mn Cu Sn Cu Sn Cu Mn Cu Mn Cu Mn Mn Sn Cu Mn Sn Sn Cu Sn, ×12, 11.18, +28.7
Mn Mn Cu Mn Mn Sn Cu Mn Cu Sn Cu Sn Sn Sn Cu Sn Cu Sn Cu Sn Mn Mn Cu Mn, ×12, 11.19, +27.0
Sn Sn Cu Sn Cu Sn Cu Sn Cu Mn Cu Mn Mn Sn Cu Mn Mn Mn Cu Mn Sn Mn Cu Sn, ×12, 11.15, +28.7
Mn Sn Cu Mn Mn Mn Cu Mn Sn Sn Cu Mn Cu Sn Cu Sn Cu Mn Cu Mn Sn Sn Cu Sn, P-1, ×6, 11.15, +28.3
Sn Sn Cu Mn Cu Sn Cu Mn Sn Sn Cu Mn Mn Sn Cu Sn Mn Mn Cu Sn Cu Mn Cu Mn, ×12, 11.17, +28.9
Mn Sn Cu Mn Sn Sn Cu Sn Cu Sn Cu Mn Mn Mn Cu Sn Sn Mn Cu Mn Cu Mn Cu Sn, ×12, 11.16, +28.5
Mn Mn Cu Sn Mn Sn Cu Mn Cu Sn Cu Sn Mn Sn Cu Mn Sn Sn Cu Sn Cu Mn Cu Mn, ×12, 11.18, +28.8
Mn Sn Cu Mn Sn Sn Cu Sn Mn Mn Cu Mn Cu Mn Cu Sn Cu Mn Cu Mn Sn Sn Cu Sn, ×12, 11.14, +26.2
Mn Sn Cu Mn Mn Sn Cu Mn Sn Sn Cu Mn Cu Mn Cu Sn Mn Sn Cu Sn Cu Mn Cu Sn, ×12, 11.18, +27.7
Sn Sn Cu Sn Cu Mn Cu Sn Mn Mn Cu Sn Mn Mn Cu Mn Cu Sn Cu Mn Mn Sn Cu Sn, ×12, 11.20, +29.0
Mn Sn Cu Mn Mn Sn Cu Sn Cu Sn Cu Mn Mn Sn Cu Sn Cu Mn Cu Mn Sn Mn Cu Sn, ×12, 11.17, +25.5
Mn Mn Cu Mn Sn Sn Cu Sn Cu Sn Cu Mn Mn Mn Cu Sn Cu Mn Cu Sn Sn Mn Cu Sn, ×12, 11.17, +28.4

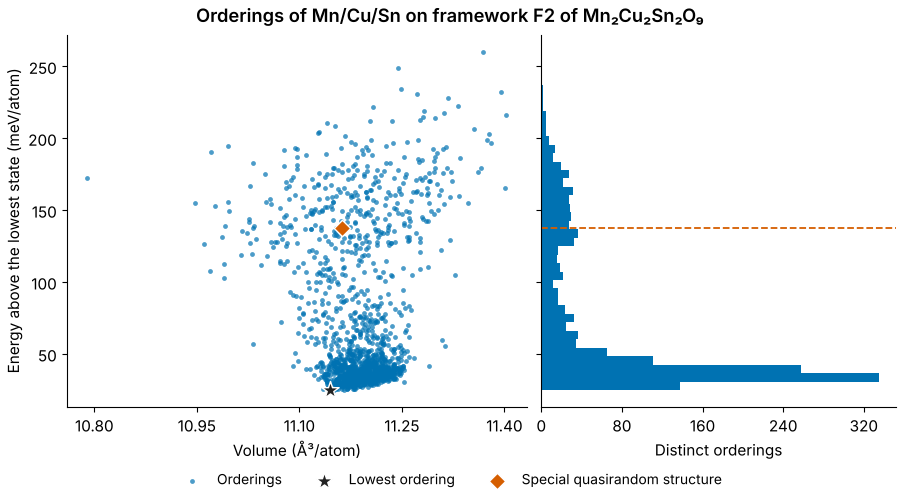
A sample of 1,514 orderings of Mn/Cu/Sn in the 60-atom cell of framework F2, weighted towards low energies, lies from +24.9 to +260.3 meV/atom once relaxed. The special quasirandom structure lies at +137.3.
